# The melt: density, structure, diffusion, conductivity and viscosity: SmMgScInF11, polymorph F1

The nominal charges in SmMgScInF11 are Sm +3, Mg +2, Sc +3, In +3 and F -1.

Classical molecular dynamics of the melt in a learned interatomic potential, with diffusion from mean squared displacements and viscosity from the Green–Kubo relation. A melt has no memory of a polymorph, so this holds for the composition. The box holds 240 atoms for 82 ps, so the melt cannot part into two liquids or lose a gas as a real one might, and diffusion in so small a box is somewhat too slow. The nuclei are classical, and the potential has no explicit electrons.

A box of 240 atoms was melted at 2040 K and drawn out into a cube. Copies were run at 1.05, 1.2 and 1.35 times 1370 K, a working value that was set from the runs on polymorph F1 and is not a melting point. Each settled for 12 ps and was measured for 20 ps at zero pressure, and then ran for 50 ps at its mean volume with a weak thermostat. The time step was 2 fs.

A run is left out if it swelled to over 2.5 times the volume of the crystal at rest, as when something boils off, or if its volume drifted steadily by over 6% from the first three tenths of the measured stretch to the last three. So is any run hotter than one that swelled.

| T (K) | Volume over the crystal's | Drift (%) | Kept |
| --- | --- | --- | --- |
| 1440 | 1.21 ± 0.02 | -4.1 | yes |
| 1640 | 1.23 ± 0.02 | -4.0 | yes |
| 1850 | 1.30 ± 0.03 | 1.2 | yes |

At 1440 and 1640 K the volume still changed by over 3%, so the values there are rough.

## Density and heat capacity

The enthalpy is measured from the crystal at rest, whose volume is 12.91 Å³ per atom. Errors are from five blocks, and are doubled, since a melt's blocks are correlated. The density is 1.66054 × 36.228/V, where 36.228 is the mean atomic mass.

| T set (K) | T found (K) | Enthalpy (meV/atom) | V (Å³/atom) | Density (g/cm³) |
| --- | --- | --- | --- | --- |
| 1440 | 1452 | 503.1 ± 12.3 | 15.57 ± 0.30 | 3.863 ± 0.073 |
| 1640 | 1641 | 570.0 ± 9.8 | 15.93 ± 0.31 | 3.777 ± 0.073 |
| 1850 | 1848 | 645.1 ± 11.5 | 16.78 ± 0.38 | 3.584 ± 0.080 |

A melt that is still settling, or boiling, shows a drift. These are successive tenths of each measured stretch, as the enthalpy and V.

| Tenth | 1440 K | 1640 K | 1850 K |
| --- | --- | --- | --- |
| 1 | 510.7, 16.10 | 566.4, 16.25 | 634.3, 16.27 |
| 2 | 497.1, 16.17 | 557.7, 15.98 | 635.2, 16.02 |
| 3 | 494.4, 15.71 | 569.8, 16.22 | 652.7, 17.07 |
| 4 | 497.2, 15.46 | 587.9, 16.23 | 671.5, 16.65 |
| 5 | 508.0, 15.34 | 574.6, 16.11 | 665.5, 16.85 |
| 6 | 521.4, 15.58 | 565.3, 16.07 | 636.4, 17.65 |
| 7 | 531.6, 15.36 | 583.0, 15.90 | 621.5, 17.40 |
| 8 | 503.0, 15.45 | 582.1, 15.80 | 638.9, 16.62 |
| 9 | 483.2, 15.45 | 552.2, 15.26 | 655.7, 16.79 |
| 10 | 484.7, 15.12 | 560.7, 15.46 | 639.1, 16.52 |

A straight line's slope is Σ (T − T̄) y / Σ (T − T̄)², with the temperatures found, and its error is from the points' errors or their scatter, whichever is larger. With y = ln V the expansion is 14.89/78462 = 190 ± 74 × 10⁻⁶/K, and with y the enthalpy the heat capacity is 28130/78462 = 0.3585 meV/K per atom, or 4.16 ± 0.49 k.

## Structure

g(r) is the density of one element's atoms at a distance r from another's, over their mean density. It was gathered in steps of 0.05 Å, and is printed in steps of 0.1 Å from the first that isn't empty.

At 1440 K:

| r (Å) | F–F | F–Mg | F–Sc | F–In | F–Sm | Mg–Mg | Mg–Sc | Mg–In | Mg–Sm | Sc–Sc | Sc–In | Sc–Sm | In–In | In–Sm | Sm–Sm |
| --- | --- | --- | --- | --- | --- | --- | --- | --- | --- | --- | --- | --- | --- | --- | --- |
| 1.65 | 0 | 0.26 | 0.01 | 0 | 0 | 0 | 0 | 0 | 0 | 0 | 0 | 0 | 0 | 0 | 0 |
| 1.75 | 0 | 2.11 | 0.39 | 0.02 | 0 | 0 | 0 | 0 | 0 | 0 | 0 | 0 | 0 | 0 | 0 |
| 1.85 | 0 | 4.65 | 3.17 | 1.08 | 0.01 | 0 | 0 | 0 | 0 | 0 | 0 | 0 | 0 | 0 | 0 |
| 1.95 | 0 | 5.31 | 6.07 | 4.71 | 0.19 | 0 | 0 | 0 | 0 | 0 | 0 | 0 | 0 | 0 | 0 |
| 2.05 | 0.02 | 3.72 | 6.22 | 6.72 | 1.44 | 0 | 0 | 0 | 0 | 0 | 0 | 0 | 0 | 0 | 0 |
| 2.15 | 0.10 | 2.29 | 3.84 | 4.89 | 3.73 | 0 | 0 | 0 | 0 | 0 | 0 | 0 | 0 | 0 | 0 |
| 2.25 | 0.33 | 1.33 | 1.99 | 2.61 | 4.75 | 0 | 0 | 0 | 0 | 0 | 0 | 0 | 0 | 0 | 0 |
| 2.35 | 0.75 | 0.84 | 1.03 | 1.34 | 4.15 | 0 | 0 | 0 | 0 | 0 | 0 | 0 | 0 | 0 | 0 |
| 2.45 | 1.26 | 0.53 | 0.54 | 0.68 | 2.77 | 0 | 0 | 0 | 0 | 0 | 0 | 0 | 0 | 0 | 0 |
| 2.55 | 1.68 | 0.40 | 0.33 | 0.41 | 1.77 | 0.03 | 0 | 0 | 0 | 0 | 0 | 0 | 0 | 0 | 0 |
| 2.65 | 1.92 | 0.36 | 0.24 | 0.31 | 1.19 | 0.05 | 0 | 0 | 0 | 0 | 0 | 0 | 0 | 0 | 0 |
| 2.75 | 1.95 | 0.34 | 0.21 | 0.27 | 0.76 | 0.22 | 0.01 | 0.01 | 0 | 0 | 0 | 0 | 0 | 0 | 0 |
| 2.85 | 1.87 | 0.31 | 0.19 | 0.28 | 0.55 | 0.61 | 0.02 | 0.09 | 0 | 0.02 | 0 | 0 | 0 | 0 | 0 |
| 2.95 | 1.71 | 0.36 | 0.20 | 0.25 | 0.45 | 0.68 | 0.21 | 0.24 | 0.02 | 0.02 | 0.02 | 0 | 0.02 | 0.01 | 0 |
| 3.05 | 1.55 | 0.41 | 0.23 | 0.27 | 0.37 | 1.22 | 0.44 | 0.47 | 0.10 | 0.20 | 0.04 | 0.02 | 0.10 | 0 | 0 |
| 3.15 | 1.35 | 0.42 | 0.25 | 0.32 | 0.36 | 1.55 | 0.67 | 0.85 | 0.26 | 0.30 | 0.08 | 0.05 | 0.15 | 0.03 | 0 |
| 3.25 | 1.18 | 0.48 | 0.30 | 0.35 | 0.37 | 1.65 | 1.06 | 1.56 | 0.61 | 0.56 | 0.24 | 0.19 | 0.42 | 0.14 | 0.02 |
| 3.35 | 1.04 | 0.54 | 0.39 | 0.41 | 0.36 | 2.30 | 1.38 | 1.83 | 1.03 | 0.78 | 0.54 | 0.40 | 0.85 | 0.33 | 0.03 |
| 3.45 | 0.93 | 0.69 | 0.53 | 0.50 | 0.38 | 2.28 | 1.80 | 2.23 | 1.41 | 0.91 | 0.80 | 0.77 | 1.03 | 0.72 | 0.05 |
| 3.55 | 0.86 | 0.75 | 0.60 | 0.60 | 0.42 | 2.23 | 2.05 | 2.70 | 1.71 | 1.30 | 1.10 | 1.04 | 1.49 | 1.19 | 0.38 |
| 3.65 | 0.81 | 0.83 | 0.69 | 0.64 | 0.50 | 2.15 | 2.52 | 2.75 | 1.81 | 1.87 | 1.31 | 1.52 | 1.81 | 1.32 | 0.74 |
| 3.75 | 0.80 | 0.93 | 0.82 | 0.76 | 0.58 | 1.97 | 2.56 | 2.65 | 2.19 | 2.43 | 1.69 | 1.93 | 2.24 | 1.78 | 1.08 |
| 3.85 | 0.82 | 1.02 | 0.89 | 0.88 | 0.64 | 1.64 | 2.26 | 2.75 | 2.07 | 2.94 | 2.28 | 2.47 | 2.41 | 2.12 | 1.59 |
| 3.95 | 0.86 | 1.12 | 1.00 | 1.01 | 0.72 | 1.23 | 1.81 | 2.16 | 2.11 | 2.75 | 1.90 | 2.71 | 2.63 | 2.42 | 1.54 |
| 4.05 | 0.88 | 1.16 | 1.17 | 1.04 | 0.85 | 1.10 | 1.36 | 1.67 | 1.86 | 2.49 | 1.87 | 3.07 | 2.00 | 2.48 | 2.20 |
| 4.15 | 0.85 | 1.21 | 1.23 | 1.17 | 0.97 | 0.88 | 0.78 | 1.20 | 1.56 | 1.61 | 1.45 | 2.97 | 1.68 | 2.58 | 2.51 |
| 4.25 | 0.84 | 1.31 | 1.30 | 1.20 | 1.07 | 1.02 | 0.77 | 0.89 | 1.29 | 1.11 | 1.13 | 2.43 | 1.40 | 2.27 | 2.55 |
| 4.35 | 0.83 | 1.33 | 1.32 | 1.26 | 1.13 | 0.79 | 0.59 | 0.72 | 1.05 | 0.87 | 0.65 | 1.87 | 0.94 | 1.85 | 2.16 |
| 4.45 | 0.84 | 1.33 | 1.38 | 1.34 | 1.24 | 0.64 | 0.57 | 0.72 | 0.82 | 0.64 | 0.66 | 1.23 | 0.65 | 1.34 | 2.06 |
| 4.55 | 0.84 | 1.31 | 1.38 | 1.36 | 1.31 | 0.81 | 0.56 | 0.73 | 0.73 | 0.61 | 0.63 | 0.97 | 0.67 | 0.95 | 1.64 |
| 4.65 | 0.89 | 1.25 | 1.36 | 1.33 | 1.36 | 0.65 | 0.62 | 0.80 | 0.76 | 0.54 | 0.55 | 0.77 | 0.67 | 0.86 | 1.19 |
| 4.75 | 0.92 | 1.18 | 1.24 | 1.26 | 1.34 | 0.86 | 0.65 | 0.72 | 0.64 | 0.63 | 0.54 | 0.62 | 0.65 | 0.70 | 0.90 |
| 4.85 | 0.97 | 1.13 | 1.16 | 1.19 | 1.30 | 0.84 | 0.68 | 0.69 | 0.62 | 0.78 | 0.68 | 0.58 | 0.64 | 0.77 | 0.77 |
| 4.95 | 1.01 | 1.07 | 1.13 | 1.14 | 1.27 | 0.94 | 0.72 | 0.90 | 0.76 | 1.03 | 0.72 | 0.65 | 0.59 | 0.62 | 0.75 |
| 5.05 | 1.04 | 0.98 | 1.01 | 1.07 | 1.18 | 0.96 | 0.58 | 0.75 | 0.78 | 0.84 | 0.78 | 0.62 | 0.74 | 0.64 | 0.68 |
| 5.15 | 1.08 | 0.96 | 0.97 | 0.98 | 1.17 | 0.89 | 0.84 | 0.83 | 0.73 | 1.03 | 0.87 | 0.68 | 0.82 | 0.81 | 0.53 |
| 5.25 | 1.09 | 0.97 | 0.90 | 0.97 | 1.10 | 0.86 | 0.75 | 0.86 | 0.83 | 1.08 | 0.83 | 0.72 | 0.84 | 0.70 | 0.51 |
| 5.35 | 1.12 | 0.92 | 0.91 | 0.90 | 1.06 | 0.95 | 0.75 | 0.95 | 0.91 | 1.05 | 0.93 | 0.75 | 1.06 | 0.72 | 0.58 |
| 5.45 | 1.10 | 0.96 | 0.86 | 0.90 | 0.97 | 0.96 | 0.78 | 1.01 | 0.94 | 1.15 | 1.07 | 0.91 | 0.92 | 0.74 | 0.57 |
| 5.55 | 1.09 | 0.92 | 0.89 | 0.89 | 0.97 | 1.16 | 0.88 | 1.09 | 0.90 | 1.28 | 1.01 | 0.94 | 0.83 | 0.73 | 0.59 |
| 5.65 | 1.09 | 0.94 | 0.91 | 0.92 | 0.90 | 1.11 | 0.87 | 1.09 | 1.02 | 1.20 | 1.08 | 0.92 | 1.02 | 0.87 | 0.67 |
| 5.75 | 1.07 | 0.92 | 0.92 | 0.95 | 0.94 | 0.98 | 0.81 | 1.05 | 1.09 | 1.12 | 1.05 | 1.04 | 1.07 | 0.85 | 0.53 |
| 5.85 | 1.05 | 0.92 | 0.97 | 0.91 | 0.94 | 0.84 | 0.84 | 1.08 | 1.08 | 1.19 | 1.12 | 0.93 | 0.87 | 0.88 | 0.78 |
| 5.95 | 1.03 | 0.96 | 0.96 | 0.95 | 0.91 | 1.03 | 0.86 | 1.05 | 1.14 | 1.14 | 1.05 | 1.07 | 1.01 | 0.88 | 0.69 |

At 1640 K:

| r (Å) | F–F | F–Mg | F–Sc | F–In | F–Sm | Mg–Mg | Mg–Sc | Mg–In | Mg–Sm | Sc–Sc | Sc–In | Sc–Sm | In–In | In–Sm | Sm–Sm |
| --- | --- | --- | --- | --- | --- | --- | --- | --- | --- | --- | --- | --- | --- | --- | --- |
| 1.55 | 0 | 0.01 | 0 | 0 | 0 | 0 | 0 | 0 | 0 | 0 | 0 | 0 | 0 | 0 | 0 |
| 1.65 | 0 | 0.39 | 0.02 | 0 | 0 | 0 | 0 | 0 | 0 | 0 | 0 | 0 | 0 | 0 | 0 |
| 1.75 | 0 | 2.46 | 0.51 | 0.07 | 0 | 0 | 0 | 0 | 0 | 0 | 0 | 0 | 0 | 0 | 0 |
| 1.85 | 0 | 4.93 | 3.12 | 1.35 | 0.02 | 0 | 0 | 0 | 0 | 0 | 0 | 0 | 0 | 0 | 0 |
| 1.95 | 0 | 4.93 | 6.04 | 4.84 | 0.33 | 0 | 0 | 0 | 0 | 0 | 0 | 0 | 0 | 0 | 0 |
| 2.05 | 0.02 | 3.53 | 5.97 | 6.34 | 1.72 | 0 | 0 | 0 | 0 | 0 | 0 | 0 | 0 | 0 | 0 |
| 2.15 | 0.12 | 2.04 | 3.80 | 4.60 | 3.76 | 0 | 0 | 0 | 0 | 0 | 0 | 0 | 0 | 0 | 0 |
| 2.25 | 0.38 | 1.24 | 2.09 | 2.59 | 4.50 | 0 | 0 | 0 | 0 | 0 | 0 | 0 | 0 | 0 | 0 |
| 2.35 | 0.80 | 0.89 | 1.10 | 1.28 | 4.04 | 0 | 0 | 0 | 0 | 0 | 0 | 0 | 0 | 0 | 0 |
| 2.45 | 1.26 | 0.51 | 0.69 | 0.81 | 2.59 | 0.03 | 0 | 0 | 0 | 0 | 0 | 0 | 0 | 0 | 0 |
| 2.55 | 1.65 | 0.48 | 0.45 | 0.52 | 1.74 | 0.03 | 0 | 0 | 0 | 0 | 0 | 0 | 0 | 0 | 0 |
| 2.65 | 1.82 | 0.41 | 0.29 | 0.38 | 1.16 | 0.05 | 0 | 0 | 0 | 0 | 0 | 0 | 0 | 0 | 0 |
| 2.75 | 1.87 | 0.35 | 0.23 | 0.31 | 0.77 | 0.25 | 0.05 | 0.02 | 0 | 0.02 | 0 | 0 | 0 | 0 | 0 |
| 2.85 | 1.81 | 0.34 | 0.23 | 0.30 | 0.60 | 0.33 | 0.15 | 0.09 | 0.01 | 0.02 | 0 | 0 | 0 | 0 | 0 |
| 2.95 | 1.69 | 0.35 | 0.23 | 0.27 | 0.45 | 1.00 | 0.32 | 0.23 | 0.03 | 0.02 | 0.05 | 0.01 | 0.04 | 0.01 | 0 |
| 3.05 | 1.52 | 0.39 | 0.28 | 0.31 | 0.40 | 1.20 | 0.67 | 0.50 | 0.14 | 0.08 | 0.06 | 0.01 | 0.10 | 0.01 | 0 |
| 3.15 | 1.35 | 0.43 | 0.28 | 0.32 | 0.36 | 1.63 | 0.87 | 0.82 | 0.27 | 0.29 | 0.25 | 0.05 | 0.25 | 0.04 | 0 |
| 3.25 | 1.20 | 0.52 | 0.41 | 0.40 | 0.36 | 2.23 | 1.34 | 1.03 | 0.57 | 0.38 | 0.49 | 0.12 | 0.52 | 0.16 | 0.02 |
| 3.35 | 1.06 | 0.54 | 0.41 | 0.45 | 0.36 | 2.20 | 1.52 | 1.49 | 1.07 | 0.83 | 0.68 | 0.39 | 0.71 | 0.35 | 0 |
| 3.45 | 0.95 | 0.62 | 0.51 | 0.51 | 0.42 | 2.72 | 1.90 | 1.74 | 1.27 | 0.99 | 1.09 | 0.62 | 1.05 | 0.62 | 0.14 |
| 3.55 | 0.91 | 0.73 | 0.57 | 0.58 | 0.45 | 2.47 | 1.94 | 2.16 | 1.31 | 1.25 | 1.39 | 1.08 | 1.24 | 1.14 | 0.35 |
| 3.65 | 0.85 | 0.82 | 0.67 | 0.71 | 0.51 | 2.27 | 2.40 | 2.24 | 1.59 | 1.40 | 1.69 | 1.34 | 1.19 | 1.24 | 0.71 |
| 3.75 | 0.84 | 0.90 | 0.76 | 0.75 | 0.58 | 1.80 | 2.43 | 2.32 | 2.14 | 1.60 | 2.17 | 1.86 | 1.65 | 1.87 | 0.99 |
| 3.85 | 0.85 | 1.02 | 0.92 | 0.84 | 0.66 | 1.63 | 2.23 | 2.31 | 2.35 | 2.04 | 2.74 | 2.28 | 1.80 | 1.83 | 1.57 |
| 3.95 | 0.87 | 1.08 | 1.01 | 0.96 | 0.72 | 1.32 | 1.64 | 1.91 | 2.14 | 2.03 | 2.47 | 2.54 | 1.93 | 2.27 | 1.54 |
| 4.05 | 0.86 | 1.16 | 1.09 | 1.07 | 0.84 | 0.94 | 1.42 | 1.45 | 1.97 | 1.78 | 2.26 | 2.80 | 1.91 | 2.51 | 1.75 |
| 4.15 | 0.84 | 1.23 | 1.18 | 1.11 | 0.95 | 0.85 | 1.04 | 1.14 | 1.62 | 1.28 | 1.71 | 2.80 | 1.70 | 2.54 | 2.14 |
| 4.25 | 0.85 | 1.27 | 1.23 | 1.25 | 1.04 | 0.69 | 0.83 | 0.96 | 1.29 | 0.83 | 1.34 | 2.40 | 1.05 | 2.43 | 2.19 |
| 4.35 | 0.85 | 1.31 | 1.32 | 1.30 | 1.14 | 0.59 | 0.83 | 0.78 | 1.00 | 0.67 | 0.99 | 1.84 | 1.08 | 2.08 | 2.03 |
| 4.45 | 0.84 | 1.26 | 1.33 | 1.32 | 1.22 | 0.75 | 0.78 | 0.78 | 0.82 | 0.61 | 0.81 | 1.45 | 0.84 | 1.57 | 1.92 |
| 4.55 | 0.86 | 1.27 | 1.31 | 1.34 | 1.26 | 0.68 | 0.64 | 0.64 | 0.79 | 0.55 | 0.72 | 1.31 | 0.64 | 1.19 | 1.54 |
| 4.65 | 0.89 | 1.26 | 1.25 | 1.31 | 1.33 | 0.76 | 0.76 | 0.82 | 0.61 | 0.47 | 0.68 | 0.84 | 0.74 | 1.02 | 1.30 |
| 4.75 | 0.91 | 1.18 | 1.26 | 1.25 | 1.33 | 0.71 | 0.76 | 0.64 | 0.62 | 0.56 | 0.74 | 0.78 | 0.59 | 0.78 | 1.01 |
| 4.85 | 0.94 | 1.11 | 1.21 | 1.18 | 1.30 | 0.73 | 0.82 | 0.74 | 0.69 | 0.57 | 0.74 | 0.76 | 0.78 | 0.78 | 0.66 |
| 4.95 | 1.00 | 1.06 | 1.15 | 1.12 | 1.29 | 0.85 | 0.73 | 0.80 | 0.71 | 0.74 | 0.83 | 0.71 | 0.68 | 0.64 | 0.59 |
| 5.05 | 1.02 | 1.00 | 1.01 | 1.08 | 1.24 | 0.78 | 0.78 | 0.88 | 0.73 | 0.75 | 0.83 | 0.76 | 0.69 | 0.85 | 0.55 |
| 5.15 | 1.06 | 0.96 | 0.97 | 1.03 | 1.19 | 0.87 | 0.87 | 0.86 | 0.81 | 0.80 | 0.88 | 0.84 | 0.84 | 0.87 | 0.57 |
| 5.25 | 1.08 | 0.96 | 0.98 | 0.96 | 1.09 | 0.95 | 0.85 | 0.84 | 0.84 | 0.73 | 0.91 | 0.84 | 0.95 | 0.78 | 0.44 |
| 5.35 | 1.10 | 0.92 | 0.94 | 0.94 | 1.07 | 0.73 | 0.94 | 0.96 | 0.87 | 0.87 | 0.91 | 0.84 | 0.91 | 0.81 | 0.64 |
| 5.45 | 1.10 | 0.94 | 0.93 | 0.91 | 0.99 | 0.78 | 1.12 | 0.95 | 0.81 | 0.81 | 0.98 | 0.83 | 0.88 | 0.86 | 0.54 |
| 5.55 | 1.08 | 0.95 | 0.92 | 0.92 | 0.97 | 0.86 | 0.95 | 0.97 | 0.95 | 0.96 | 0.98 | 0.90 | 0.90 | 0.84 | 0.60 |
| 5.65 | 1.08 | 0.94 | 0.94 | 0.93 | 0.94 | 0.96 | 0.98 | 0.94 | 0.94 | 0.98 | 0.99 | 0.97 | 0.91 | 0.97 | 0.65 |
| 5.75 | 1.07 | 0.95 | 0.92 | 0.91 | 0.93 | 1.00 | 1.01 | 1.05 | 0.90 | 0.98 | 1.06 | 0.92 | 0.93 | 1.02 | 0.65 |
| 5.85 | 1.05 | 0.94 | 0.94 | 0.93 | 0.94 | 0.98 | 1.05 | 1.03 | 1.08 | 1.11 | 1.07 | 0.90 | 1.01 | 1.04 | 0.79 |
| 5.95 | 1.04 | 0.92 | 0.97 | 0.95 | 0.95 | 0.89 | 1.06 | 1.17 | 1.10 | 1.14 | 1.06 | 0.99 | 0.91 | 0.96 | 0.84 |

At 1850 K:

| r (Å) | F–F | F–Mg | F–Sc | F–In | F–Sm | Mg–Mg | Mg–Sc | Mg–In | Mg–Sm | Sc–Sc | Sc–In | Sc–Sm | In–In | In–Sm | Sm–Sm |
| --- | --- | --- | --- | --- | --- | --- | --- | --- | --- | --- | --- | --- | --- | --- | --- |
| 1.55 | 0 | 0.03 | 0 | 0 | 0 | 0 | 0 | 0 | 0 | 0 | 0 | 0 | 0 | 0 | 0 |
| 1.65 | 0 | 0.49 | 0.04 | 0 | 0 | 0 | 0 | 0 | 0 | 0 | 0 | 0 | 0 | 0 | 0 |
| 1.75 | 0 | 2.70 | 0.74 | 0.15 | 0 | 0 | 0 | 0 | 0 | 0 | 0 | 0 | 0 | 0 | 0 |
| 1.85 | 0 | 4.79 | 3.69 | 1.49 | 0.02 | 0 | 0 | 0 | 0 | 0 | 0 | 0 | 0 | 0 | 0 |
| 1.95 | 0.01 | 4.76 | 6.08 | 5.06 | 0.46 | 0 | 0 | 0 | 0 | 0 | 0 | 0 | 0 | 0 | 0 |
| 2.05 | 0.04 | 3.41 | 5.68 | 6.20 | 1.95 | 0 | 0 | 0 | 0 | 0 | 0 | 0 | 0 | 0 | 0 |
| 2.15 | 0.15 | 2.32 | 3.79 | 4.66 | 3.99 | 0 | 0 | 0 | 0 | 0 | 0 | 0 | 0 | 0 | 0 |
| 2.25 | 0.43 | 1.33 | 2.15 | 2.58 | 4.41 | 0 | 0 | 0 | 0 | 0 | 0 | 0 | 0 | 0 | 0 |
| 2.35 | 0.84 | 0.87 | 1.24 | 1.48 | 3.78 | 0 | 0 | 0 | 0 | 0 | 0 | 0 | 0 | 0 | 0 |
| 2.45 | 1.22 | 0.60 | 0.68 | 0.86 | 2.67 | 0 | 0 | 0 | 0 | 0 | 0 | 0 | 0 | 0 | 0 |
| 2.55 | 1.57 | 0.46 | 0.45 | 0.52 | 1.79 | 0.03 | 0 | 0 | 0 | 0 | 0 | 0 | 0 | 0 | 0 |
| 2.65 | 1.74 | 0.43 | 0.34 | 0.39 | 1.19 | 0.11 | 0 | 0.07 | 0 | 0 | 0 | 0 | 0 | 0 | 0 |
| 2.75 | 1.81 | 0.41 | 0.28 | 0.31 | 0.78 | 0.37 | 0.07 | 0.03 | 0 | 0.03 | 0.01 | 0 | 0 | 0 | 0 |
| 2.85 | 1.77 | 0.35 | 0.22 | 0.26 | 0.64 | 0.39 | 0.05 | 0.14 | 0.01 | 0 | 0.01 | 0 | 0 | 0 | 0 |
| 2.95 | 1.66 | 0.40 | 0.27 | 0.33 | 0.50 | 0.64 | 0.28 | 0.30 | 0.08 | 0.09 | 0.06 | 0 | 0.02 | 0 | 0 |
| 3.05 | 1.50 | 0.40 | 0.29 | 0.33 | 0.41 | 1.06 | 0.48 | 0.48 | 0.10 | 0.13 | 0.17 | 0 | 0.06 | 0 | 0 |
| 3.15 | 1.38 | 0.48 | 0.31 | 0.35 | 0.39 | 1.57 | 0.85 | 0.64 | 0.30 | 0.34 | 0.26 | 0.05 | 0.22 | 0.03 | 0 |
| 3.25 | 1.22 | 0.47 | 0.36 | 0.36 | 0.41 | 1.46 | 1.16 | 1.12 | 0.60 | 0.62 | 0.47 | 0.16 | 0.42 | 0.14 | 0.04 |
| 3.35 | 1.11 | 0.59 | 0.45 | 0.44 | 0.42 | 1.73 | 1.46 | 1.50 | 1.03 | 1.04 | 0.80 | 0.48 | 0.87 | 0.46 | 0.05 |
| 3.45 | 1.00 | 0.63 | 0.48 | 0.50 | 0.42 | 2.61 | 1.80 | 2.01 | 1.26 | 1.15 | 1.12 | 0.70 | 0.97 | 0.77 | 0.17 |
| 3.55 | 0.94 | 0.68 | 0.61 | 0.60 | 0.46 | 2.11 | 2.15 | 2.22 | 1.58 | 1.24 | 1.59 | 1.05 | 1.27 | 1.01 | 0.33 |
| 3.65 | 0.89 | 0.80 | 0.68 | 0.67 | 0.52 | 1.73 | 2.21 | 2.17 | 1.85 | 1.48 | 1.79 | 1.51 | 1.31 | 1.43 | 0.69 |
| 3.75 | 0.87 | 0.85 | 0.82 | 0.75 | 0.61 | 1.85 | 2.59 | 2.18 | 2.06 | 2.31 | 2.06 | 1.46 | 1.54 | 1.69 | 1.05 |
| 3.85 | 0.88 | 0.95 | 0.93 | 0.79 | 0.63 | 1.42 | 2.15 | 2.11 | 2.31 | 2.14 | 2.13 | 2.08 | 1.55 | 1.87 | 1.35 |
| 3.95 | 0.86 | 1.03 | 0.99 | 0.96 | 0.70 | 1.11 | 1.80 | 1.77 | 2.17 | 2.19 | 2.43 | 2.26 | 1.89 | 2.25 | 1.94 |
| 4.05 | 0.87 | 1.10 | 1.05 | 0.98 | 0.80 | 0.79 | 1.49 | 1.49 | 2.19 | 1.86 | 2.03 | 2.40 | 1.71 | 2.56 | 1.77 |
| 4.15 | 0.87 | 1.20 | 1.15 | 1.11 | 0.90 | 0.78 | 1.06 | 1.16 | 1.79 | 1.44 | 1.59 | 2.48 | 1.55 | 2.40 | 2.23 |
| 4.25 | 0.85 | 1.23 | 1.19 | 1.23 | 1.05 | 0.94 | 0.85 | 0.94 | 1.45 | 1.18 | 1.45 | 2.04 | 0.98 | 2.26 | 2.21 |
| 4.35 | 0.84 | 1.27 | 1.23 | 1.22 | 1.13 | 0.78 | 0.76 | 0.85 | 1.19 | 0.76 | 1.11 | 1.65 | 0.89 | 1.79 | 1.92 |
| 4.45 | 0.85 | 1.29 | 1.28 | 1.25 | 1.12 | 0.67 | 0.74 | 0.83 | 0.92 | 1.00 | 0.73 | 1.34 | 0.75 | 1.60 | 1.97 |
| 4.55 | 0.85 | 1.26 | 1.28 | 1.29 | 1.19 | 0.72 | 0.75 | 0.78 | 0.83 | 0.59 | 0.76 | 0.96 | 0.69 | 1.28 | 1.76 |
| 4.65 | 0.86 | 1.18 | 1.24 | 1.26 | 1.29 | 0.85 | 0.66 | 0.71 | 0.82 | 0.66 | 0.74 | 0.70 | 0.76 | 0.90 | 1.23 |
| 4.75 | 0.90 | 1.20 | 1.22 | 1.23 | 1.28 | 0.76 | 0.68 | 0.83 | 0.71 | 0.58 | 0.78 | 0.81 | 0.57 | 0.93 | 0.99 |
| 4.85 | 0.93 | 1.14 | 1.22 | 1.24 | 1.28 | 0.83 | 0.69 | 0.80 | 0.76 | 0.81 | 0.80 | 0.78 | 0.77 | 0.73 | 0.89 |
| 4.95 | 0.97 | 1.08 | 1.11 | 1.11 | 1.27 | 0.76 | 0.85 | 0.84 | 0.66 | 0.69 | 0.79 | 0.73 | 0.77 | 0.79 | 0.70 |
| 5.05 | 1.00 | 1.04 | 1.06 | 1.05 | 1.24 | 0.86 | 0.82 | 0.80 | 0.84 | 0.66 | 0.83 | 0.69 | 0.61 | 0.65 | 0.74 |
| 5.15 | 1.05 | 1.00 | 1.04 | 1.03 | 1.18 | 0.90 | 0.90 | 0.89 | 0.86 | 0.82 | 0.96 | 0.72 | 0.83 | 0.71 | 0.68 |
| 5.25 | 1.05 | 0.97 | 0.99 | 1.04 | 1.11 | 0.89 | 0.91 | 0.76 | 0.75 | 0.87 | 0.83 | 0.77 | 0.74 | 0.73 | 0.61 |
| 5.35 | 1.08 | 0.99 | 0.95 | 0.95 | 1.09 | 0.79 | 0.81 | 0.90 | 0.72 | 1.10 | 1.07 | 0.82 | 0.84 | 0.74 | 0.75 |
| 5.45 | 1.08 | 0.95 | 0.94 | 0.94 | 1.02 | 0.84 | 0.84 | 1.00 | 0.87 | 0.83 | 1.00 | 0.86 | 0.79 | 0.78 | 0.67 |
| 5.55 | 1.09 | 0.96 | 0.95 | 0.95 | 1.02 | 0.87 | 0.93 | 1.01 | 0.76 | 0.97 | 1.04 | 0.93 | 0.80 | 0.90 | 0.62 |
| 5.65 | 1.08 | 0.94 | 0.94 | 0.93 | 0.99 | 1.04 | 0.94 | 1.02 | 0.95 | 0.97 | 1.02 | 0.86 | 0.92 | 0.95 | 0.76 |
| 5.75 | 1.09 | 0.93 | 0.94 | 0.93 | 0.95 | 0.91 | 0.96 | 1.03 | 1.06 | 0.94 | 0.99 | 0.87 | 0.88 | 1.06 | 0.62 |
| 5.85 | 1.05 | 0.94 | 0.94 | 0.97 | 0.96 | 1.05 | 1.01 | 1.11 | 0.98 | 0.94 | 0.93 | 0.95 | 0.87 | 0.92 | 0.75 |
| 5.95 | 1.05 | 0.94 | 0.93 | 0.98 | 0.94 | 1.06 | 0.93 | 1.06 | 1.15 | 1.03 | 1.13 | 0.91 | 0.98 | 0.99 | 0.76 |

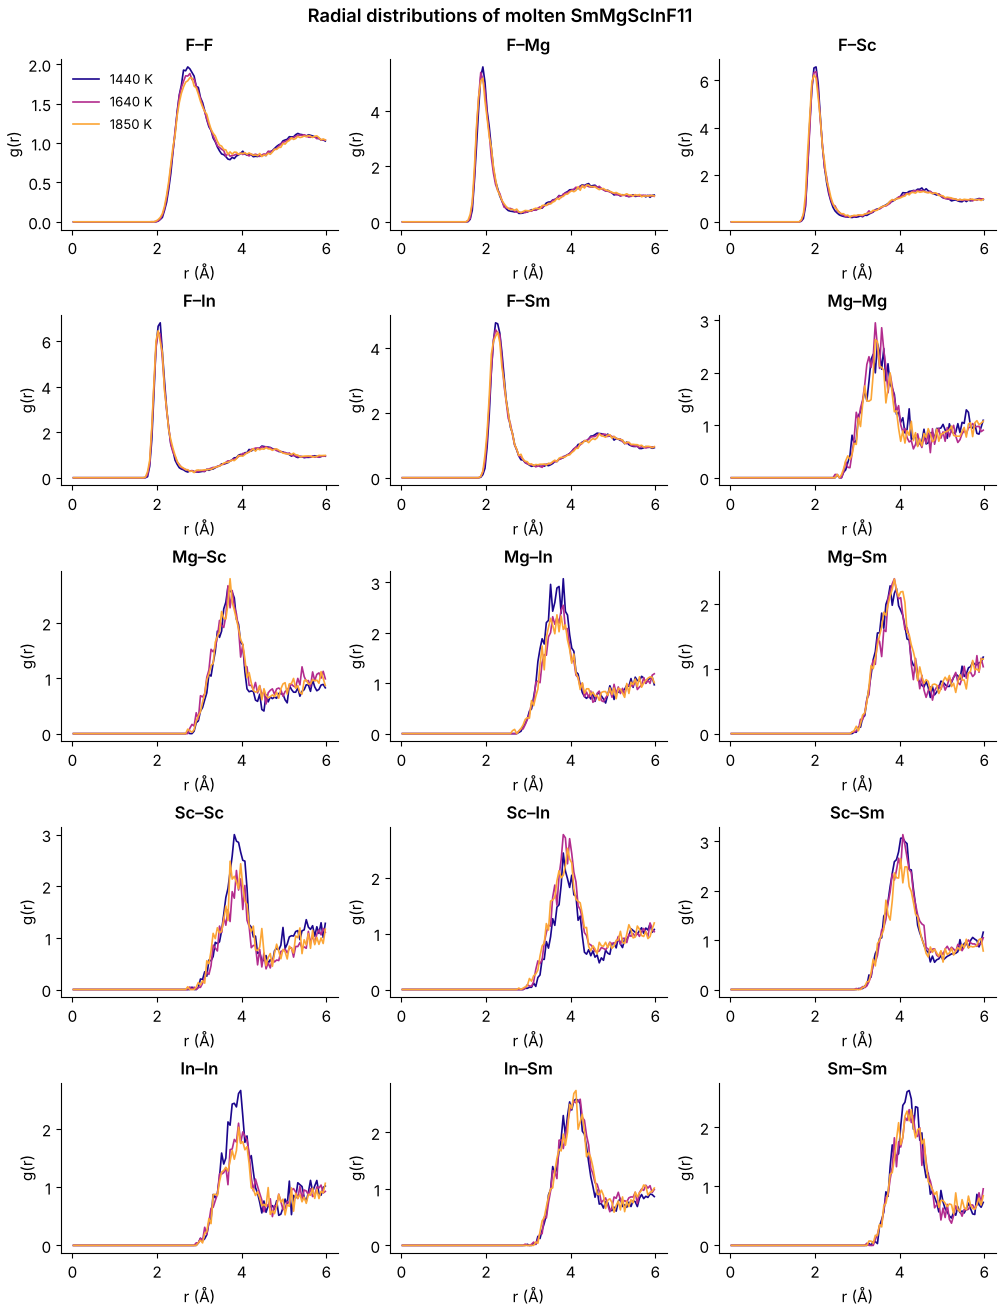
The radial distribution of each pair of elements in molten SmMgScInF11, at 1440, 1640 and 1850 K.

The number of neighbours is the integral of 4πr²ρ g(r) out to the minimum after the first peak, on the finer steps. A peak under 0.8 doesn't count, and a pair is left out unless g(r), smoothed, then falls to under 1 and under 0.6 of the peak within the range gathered.

| T (K) | Pair | Peak (Å) | Height | Minimum (Å) | Of the second round the first | Of the first round the second |
| --- | --- | --- | --- | --- | --- | --- |
| 1440 | F–F | 2.73 | 2.0 | 3.75 | 10.26 | 10.26 |
| 1640 | F–F | 2.78 | 1.9 | 3.75 | 10.05 | 10.05 |
| 1850 | F–F | 2.78 | 1.8 | 4.50 | 15.64 | 15.64 |
| 1440 | F–Mg | 1.93 | 5.6 | 2.85 | 0.50 | 5.50 |
| 1640 | F–Mg | 1.88 | 5.4 | 2.85 | 0.49 | 5.37 |
| 1850 | F–Mg | 1.93 | 5.2 | 2.85 | 0.47 | 5.21 |
| 1440 | F–Sc | 2.02 | 6.6 | 2.90 | 0.56 | 6.21 |
| 1640 | F–Sc | 2.02 | 6.4 | 2.85 | 0.56 | 6.15 |
| 1850 | F–Sc | 1.98 | 6.2 | 2.85 | 0.55 | 6.02 |
| 1440 | F–In | 2.08 | 6.8 | 3.00 | 0.58 | 6.42 |
| 1640 | F–In | 2.02 | 6.4 | 2.95 | 0.57 | 6.25 |
| 1850 | F–In | 2.02 | 6.4 | 2.90 | 0.55 | 6.00 |
| 1440 | F–Sm | 2.23 | 4.8 | 3.30 | 0.71 | 7.84 |
| 1640 | F–Sm | 2.23 | 4.5 | 3.25 | 0.68 | 7.52 |
| 1850 | F–Sm | 2.27 | 4.5 | 3.15 | 0.64 | 7.07 |
| 1440 | Mg–Mg | 3.48 | 2.6 | 4.45 | 1.67 | 1.67 |
| 1640 | Mg–Mg | 3.43 | 2.9 | 4.35 | 1.58 | 1.58 |
| 1850 | Mg–Mg | 3.43 | 2.6 | 4.45 | 1.41 | 1.41 |
| 1440 | Mg–Sc | 3.68 | 2.7 | 4.55 | 1.59 | 1.59 |
| 1640 | Mg–Sc | 3.68 | 2.7 | 4.60 | 1.70 | 1.70 |
| 1850 | Mg–Sc | 3.73 | 2.8 | 4.70 | 1.68 | 1.68 |
| 1440 | Mg–In | 3.83 | 3.1 | 4.80 | 2.16 | 2.16 |
| 1640 | Mg–In | 3.83 | 2.5 | 4.80 | 1.86 | 1.86 |
| 1850 | Mg–In | 3.68 | 2.4 | 4.70 | 1.70 | 1.70 |
| 1440 | Mg–Sm | 3.78 | 2.3 | 4.85 | 1.88 | 1.88 |
| 1640 | Mg–Sm | 3.88 | 2.4 | 4.80 | 1.76 | 1.76 |
| 1850 | Mg–Sm | 3.88 | 2.4 | 4.95 | 1.94 | 1.94 |
| 1440 | Sc–Sc | 3.83 | 3.0 | 4.65 | 1.77 | 1.77 |
| 1640 | Sc–Sc | 3.88 | 2.3 | 4.70 | 1.37 | 1.37 |
| 1850 | Sc–Sc | 3.73 | 2.5 | 4.65 | 1.50 | 1.50 |
| 1440 | Sc–In | 3.83 | 2.4 | 4.70 | 1.42 | 1.42 |
| 1640 | Sc–In | 3.83 | 2.8 | 4.65 | 1.72 | 1.72 |
| 1850 | Sc–In | 3.93 | 2.5 | 4.60 | 1.56 | 1.56 |
| 1440 | Sc–Sm | 4.08 | 3.1 | 4.85 | 2.25 | 2.25 |
| 1640 | Sc–Sm | 4.08 | 3.1 | 4.95 | 2.29 | 2.29 |
| 1850 | Sc–Sm | 4.03 | 2.6 | 5.05 | 2.04 | 2.04 |
| 1440 | In–In | 3.98 | 2.7 | 4.90 | 1.91 | 1.91 |
| 1640 | In–In | 3.93 | 2.1 | 4.75 | 1.54 | 1.54 |
| 1850 | In–In | 3.93 | 2.0 | 4.80 | 1.42 | 1.42 |
| 1440 | In–Sm | 4.12 | 2.6 | 5.00 | 2.24 | 2.24 |
| 1640 | In–Sm | 4.23 | 2.6 | 4.95 | 2.22 | 2.22 |
| 1850 | In–Sm | 4.12 | 2.7 | 5.10 | 2.22 | 2.22 |
| 1440 | Sm–Sm | 4.23 | 2.6 | 5.25 | 2.36 | 2.36 |
| 1640 | Sm–Sm | 4.23 | 2.3 | 5.25 | 2.13 | 2.13 |
| 1850 | Sm–Sm | 4.28 | 2.3 | 5.80 | 2.73 | 2.73 |

## Diffusion

The mean squared displacement of F, in Å²:

| Time (ps) | 1440 K | 1640 K | 1850 K |
| --- | --- | --- | --- |
| 0.1 | 0.51 | 0.60 | 0.71 |
| 0.2 | 0.81 | 1.01 | 1.25 |
| 0.3 | 1.04 | 1.34 | 1.71 |
| 0.4 | 1.25 | 1.65 | 2.16 |
| 0.7 | 1.79 | 2.51 | 3.40 |
| 1.2 | 2.63 | 3.90 | 5.39 |
| 1.9 | 3.82 | 5.81 | 8.14 |
| 3.1 | 5.82 | 9.08 | 12.87 |
| 5.0 | 9.00 | 14.31 | 20.24 |
| 7.5 | 13.11 | 21.01 | 29.88 |
| 10.0 | 17.12 | 27.76 | 39.20 |
| 12.5 | 21.01 | 33.87 | 48.91 |
| 15.0 | 25.06 | 39.82 | 58.75 |
| 17.5 | 28.94 | 45.84 | 68.04 |
| 20.0 | 32.61 | 52.61 | 78.15 |

The mean squared displacement of Mg, in Å²:

| Time (ps) | 1440 K | 1640 K | 1850 K |
| --- | --- | --- | --- |
| 0.1 | 0.34 | 0.40 | 0.49 |
| 0.2 | 0.58 | 0.71 | 0.92 |
| 0.3 | 0.78 | 0.98 | 1.32 |
| 0.4 | 0.94 | 1.22 | 1.69 |
| 0.7 | 1.36 | 1.87 | 2.71 |
| 1.2 | 2.01 | 2.91 | 4.35 |
| 1.9 | 2.86 | 4.38 | 6.63 |
| 3.1 | 4.29 | 6.87 | 10.50 |
| 5.0 | 6.59 | 11.01 | 16.25 |
| 7.5 | 9.41 | 16.48 | 22.48 |
| 10.0 | 12.59 | 21.81 | 28.81 |
| 12.5 | 15.08 | 27.56 | 37.10 |
| 15.0 | 16.69 | 33.59 | 43.89 |
| 17.5 | 18.91 | 39.84 | 50.01 |
| 20.0 | 20.25 | 45.38 | 59.50 |

The mean squared displacement of Sc, in Å²:

| Time (ps) | 1440 K | 1640 K | 1850 K |
| --- | --- | --- | --- |
| 0.1 | 0.21 | 0.25 | 0.30 |
| 0.2 | 0.38 | 0.48 | 0.59 |
| 0.3 | 0.51 | 0.67 | 0.86 |
| 0.4 | 0.61 | 0.83 | 1.11 |
| 0.7 | 0.87 | 1.27 | 1.79 |
| 1.2 | 1.27 | 1.99 | 2.92 |
| 1.9 | 1.83 | 2.98 | 4.43 |
| 3.1 | 2.72 | 4.66 | 7.12 |
| 5.0 | 4.21 | 7.22 | 11.14 |
| 7.5 | 6.04 | 10.52 | 16.34 |
| 10.0 | 7.83 | 13.67 | 21.71 |
| 12.5 | 8.95 | 16.34 | 27.19 |
| 15.0 | 10.07 | 18.59 | 32.84 |
| 17.5 | 11.27 | 20.14 | 38.22 |
| 20.0 | 11.94 | 22.12 | 44.06 |

The mean squared displacement of In, in Å²:

| Time (ps) | 1440 K | 1640 K | 1850 K |
| --- | --- | --- | --- |
| 0.1 | 0.17 | 0.20 | 0.23 |
| 0.2 | 0.36 | 0.44 | 0.55 |
| 0.3 | 0.50 | 0.65 | 0.84 |
| 0.4 | 0.63 | 0.83 | 1.12 |
| 0.7 | 0.90 | 1.27 | 1.85 |
| 1.2 | 1.29 | 1.96 | 2.95 |
| 1.9 | 1.87 | 2.94 | 4.45 |
| 3.1 | 2.79 | 4.76 | 7.07 |
| 5.0 | 4.31 | 7.84 | 11.00 |
| 7.5 | 6.20 | 11.97 | 16.28 |
| 10.0 | 8.15 | 16.20 | 21.65 |
| 12.5 | 10.08 | 19.93 | 27.06 |
| 15.0 | 11.74 | 23.21 | 32.80 |
| 17.5 | 13.25 | 26.99 | 38.06 |
| 20.0 | 14.65 | 31.71 | 43.43 |

The mean squared displacement of Sm, in Å²:

| Time (ps) | 1440 K | 1640 K | 1850 K |
| --- | --- | --- | --- |
| 0.1 | 0.15 | 0.17 | 0.20 |
| 0.2 | 0.35 | 0.42 | 0.49 |
| 0.3 | 0.50 | 0.62 | 0.76 |
| 0.4 | 0.62 | 0.79 | 1.02 |
| 0.7 | 0.88 | 1.21 | 1.69 |
| 1.2 | 1.24 | 1.86 | 2.70 |
| 1.9 | 1.73 | 2.76 | 4.12 |
| 3.1 | 2.59 | 4.25 | 6.63 |
| 5.0 | 4.03 | 6.58 | 10.56 |
| 7.5 | 5.98 | 9.77 | 15.66 |
| 10.0 | 7.87 | 13.03 | 20.90 |
| 12.5 | 9.93 | 16.50 | 27.25 |
| 15.0 | 11.75 | 19.79 | 33.31 |
| 17.5 | 13.90 | 23.10 | 39.97 |
| 20.0 | 15.55 | 26.23 | 46.60 |

D is a sixth of the slope between a tenth and four tenths of the run, with an error from resampling the atoms. The table has it in 10⁻⁵ cm²/s, which is a tenth of an Å²/ps.

| Element | 1440 K | 1640 K | 1850 K |
| --- | --- | --- | --- |
| F | 2.63 ± 0.14 | 4.20 ± 0.21 | 6.42 ± 0.29 |
| Mg | 1.53 ± 0.18 | 3.85 ± 0.40 | 4.76 ± 0.66 |
| Sc | 0.85 ± 0.13 | 1.64 ± 0.22 | 3.66 ± 0.37 |
| In | 1.16 ± 0.08 | 2.59 ± 0.29 | 3.62 ± 0.69 |
| Sm | 1.29 ± 0.20 | 2.20 ± 0.32 | 4.03 ± 0.60 |

## Ionic conductivity

If the ions moved independently with their nominal charges, σ would be Σ N q² D / (V kT), which is 16.02 S/cm when q is in e, D in Å²/ps, V in Å³ and kT in eV. At 1440 K that is 16.02 × (176 × 1² × 0.2629 + 16 × 2² × 0.1526 + 16 × 3² × 0.0855 + 16 × 3² × 0.1160 + 16 × 3² × 0.1292)/(3738 × 0.1241) = 3.58 S/cm. Ions that are bound in a complex move together and carry less. So the second value uses the growth of the squared total dipole, Σ q r, between 1 and 3 ps, in the place of 6 t Σ N q² D. Its error is from five blocks.

| T (K) | Independent (S/cm) | Dipole's growth over 6 t V (e²/Å ps) | Together (S/cm) |
| --- | --- | --- | --- |
| 1440 | 3.58 ± 0.15 | 1.67e-2 ± 1.26e-3 | 2.15 ± 0.16 |
| 1640 | 5.67 ± 0.24 | 2.24e-2 ± 6.16e-3 | 2.54 ± 0.70 |
| 1850 | 7.64 ± 0.39 | 2.97e-2 ± 2.79e-3 | 2.99 ± 0.28 |

## Viscosity

The viscosity is V/kT times the integral of a shear stress's correlation with itself. Five independent shear stresses were followed, each in two halves of the run, and the error is the standard error of those ten. The table has the integral in mPa s against its upper limit.

| Limit (ps) | 1440 K | 1640 K | 1850 K |
| --- | --- | --- | --- |
| 0.2 | 2.27 ± 0.11 | 2.20 ± 0.17 | 1.47 ± 0.08 |
| 0.4 | 3.01 ± 0.19 | 2.89 ± 0.32 | 1.70 ± 0.16 |
| 0.6 | 3.34 ± 0.29 | 3.28 ± 0.43 | 1.82 ± 0.19 |
| 0.8 | 3.71 ± 0.33 | 3.58 ± 0.45 | 1.94 ± 0.22 |
| 1.0 | 4.13 ± 0.36 | 3.88 ± 0.48 | 2.05 ± 0.21 |
| 1.2 | 4.29 ± 0.41 | 4.22 ± 0.50 | 2.12 ± 0.22 |
| 1.4 | 4.40 ± 0.47 | 4.38 ± 0.47 | 2.15 ± 0.27 |
| 1.6 | 4.56 ± 0.55 | 4.37 ± 0.47 | 2.33 ± 0.30 |
| 1.8 | 4.61 ± 0.60 | 4.38 ± 0.46 | 2.39 ± 0.31 |
| 2.0 | 4.71 ± 0.67 | 4.34 ± 0.47 | 2.60 ± 0.35 |
| 2.2 | 4.73 ± 0.69 | 4.43 ± 0.51 | 2.76 ± 0.38 |
| 2.4 | 4.77 ± 0.73 | 4.46 ± 0.56 | 2.71 ± 0.38 |
| 2.6 | 4.72 ± 0.72 | 4.67 ± 0.59 | 2.73 ± 0.35 |
| 2.8 | 4.80 ± 0.73 | 4.98 ± 0.65 | 2.80 ± 0.39 |
| 3.0 | 4.78 ± 0.72 | 5.17 ± 0.71 | 2.74 ± 0.40 |
| 3.2 | 4.81 ± 0.73 | 5.17 ± 0.75 | 2.68 ± 0.41 |
| 3.4 | 4.65 ± 0.74 | 5.12 ± 0.79 | 2.73 ± 0.41 |
| 3.6 | 4.57 ± 0.70 | 5.05 ± 0.81 | 2.67 ± 0.46 |
| 3.8 | 4.69 ± 0.71 | 5.16 ± 0.88 | 2.68 ± 0.52 |
| 4.0 | 4.61 ± 0.67 | 5.10 ± 0.91 | 2.79 ± 0.51 |

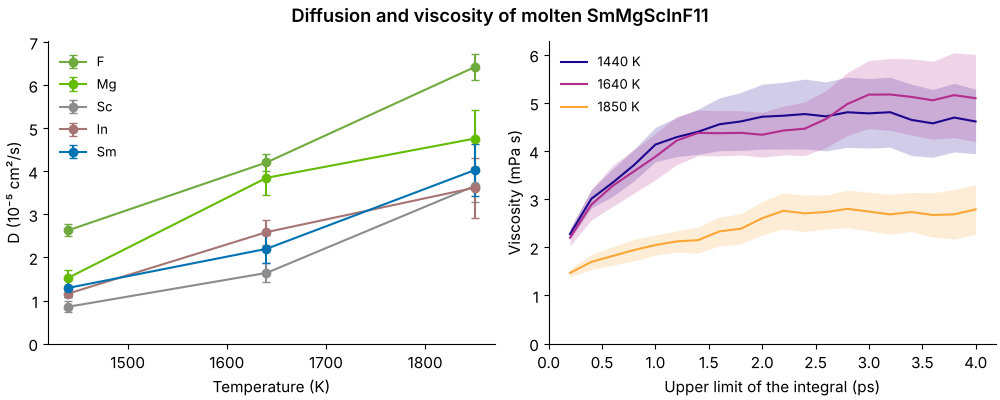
Each element's diffusion coefficient in molten SmMgScInF11 against temperature (left), and the Green–Kubo integral of its shear stress with its standard error (right). Its noise grows with the limit, so a viscosity is read from the first stretch that rises by under 15%, if there is one, and leaves out any later drift.

Noise grows with the limit, so the value taken is the mean over the first stretch, from 0.6, 1, 1.4 or 2 ps to twice that, in which the integral rises by under 15%. Half that stretch's change is added to its error in quadrature. Failing such a stretch the last is used, and gives only a lower limit if the rise is larger than the error. At 1440 K it is 4.45 ± 0.59 mPa s, from 1 to 2 ps. At 1640 K it is 4.26 ± 0.53 mPa s, from 1 to 2 ps. At 1850 K it is 2.72 ± 0.42 mPa s, from 2 to 4 ps.
